# The statistical mechanics of CsRbZn3AuH9

The nominal charges in CsRbZn3AuH9 are Cs +1, Rb +1, Zn +2, Au +1 and H -1. This works out the orderings within each of its polymorphs, which polymorph is lowest at each temperature, and whether it would split into other compounds. These energies come from a learned interatomic potential, not from DFT, and are for static structures at zero pressure. Heights are in meV per atom above the lowest state that the search found. A structure is given by its space group, its conventional cell in Å and degrees, and one atom of each site, with its Wyckoff position and fractional coordinates. Wave vectors and meshes refer to the primitive cell that was calculated, which isn't always the one printed. An atom's neighbours are those within 1.2 times the distance of its nearest, with each distance scaled by the two atoms' covalent radii, and any within the sum of those radii.

## Exchanges

The energy in eV to exchange two atoms and relax, from the cheapest to the dearest exchange tried:
In S1, in a cell of 60 atoms: Zn with Rb, 1.67 to 3.69; Zn with Cs, 1.73 to 3.74; Zn with Au, 1.18 to 1.76; Rb with Cs, 0.00 to 0.17; Rb with Au, 2.14 to 3.55; Cs with Au, 1.99 to 3.67.
In S7, in a cell of 60 atoms: Zn with Rb, 1.32 to 3.45; Zn with Cs, 2.05 to 3.60; Zn with Au, 1.01 to 1.59; Rb with Cs, 0.01 to 0.19; Rb with Au, 2.31 to 3.78; Cs with Au, 2.66 to 4.18.
In S8, in a cell of 60 atoms: Zn with Rb, 1.42 to 3.77; Zn with Cs, 1.34 to 3.64; Zn with Au, 1.04 to 1.58; Rb with Cs, 0.00 to 0.14; Rb with Au, 2.44 to 3.57; Cs with Au, 2.48 to 3.93.
In S9, in a cell of 60 atoms: Zn with Rb, 1.98 to 3.66; Zn with Cs, 1.72 to 3.51; Zn with Au, 0.88 to 1.70; Rb with Cs, 0.02 to 0.15; Rb with Au, 2.12 to 3.77; Cs with Au, 2.62 to 3.81.
In S11, in a cell of 60 atoms: Zn with Rb, 1.82 to 3.88; Zn with Cs, 1.45 to 3.67; Zn with Au, 1.20 to 1.78; Rb with Cs, 0.02 to 0.16; Rb with Au, 1.66 to 3.59; Cs with Au, 2.31 to 4.32.
In S12, in a cell of 60 atoms: Zn with Rb, 0.98 to 3.49; Zn with Cs, 2.26 to 3.56; Zn with Au, 0.89 to 1.76; Rb with Cs, 0.02 to 0.17; Rb with Au, 2.63 to 3.75; Cs with Au, 2.25 to 4.22.
In S15, in a cell of 60 atoms: Zn with Rb, 0.28 to 4.40; Zn with Cs, 0.70 to 3.37; Zn with Au, 1.06 to 2.01; Rb with Cs, 0.04 to 0.06; Rb with Au, 2.24 to 3.84; Cs with Au, 0.00 to 4.32.
In S16, in a cell of 60 atoms: Zn with Rb, 0.87 to 3.84; Zn with Cs, 1.53 to 3.69; Zn with Au, 0.79 to 1.50; Rb with Cs, -0.01 to 0.15; Rb with Au, 2.36 to 4.02; Cs with Au, 2.51 to 4.05.
In S19, in a cell of 60 atoms: Zn with Rb, 1.74 to 3.64; Zn with Cs, 1.56 to 3.68; Zn with Au, 0.91 to 1.80; Rb with Cs, -0.02 to 0.16; Rb with Au, 2.19 to 3.56; Cs with Au, 1.45 to 3.77.
In S20, in a cell of 60 atoms: Zn with Rb, 1.79 to 3.47; Zn with Cs, 1.50 to 3.94; Zn with Au, 1.16 to 1.85; Rb with Cs, -0.02 to 0.19; Rb with Au, 1.86 to 3.70; Cs with Au, 2.33 to 3.86.
In S21, in a cell of 60 atoms: Zn with Rb, 1.66 to 3.55; Zn with Cs, 2.39 to 3.78; Zn with Au, 1.04 to 1.70; Rb with Cs, -0.05 to 0.10; Rb with Au, 2.32 to 4.21; Cs with Au, 3.14 to 4.17.
In S23, in a cell of 60 atoms: Zn with Rb, 1.68 to 3.36; Zn with Cs, 1.67 to 3.37; Zn with Au, 1.01 to 1.79; Rb with Cs, 0.01 to 0.18; Rb with Au, 2.47 to 3.17; Cs with Au, 2.93 to 4.09.
In S3051, in a cell of 45 atoms: Zn with Rb, 0.25 to 0.78; Zn with Cs, -0.23 to 1.85; Zn with Au, -0.21 to 0.37; Rb with Cs, -0.07 to 0.10; Rb with Au, 0.15 to 1.03; Cs with Au, -0.07 to 1.19.

## Framework F1

Framework F1 was taken from state S1. In its cell of 60 atoms, Rb, Cs and Au share sites, which gives 34650 arrangements. With the shared sites taken as alike it has space group P1, and 1 symmetry operations map the cell on itself. 1227 distinct ones were relaxed. A lattice cluster expansion proposed most of them, by importance sampling, but every energy is the potential's own. In 1157 the atoms left the framework as they relaxed. Most random orderings don't keep this framework.

At 300 K, kT = 0.02585 eV. For F1, the 10 largest terms g exp(−ΔE/kT), with ΔE in eV for the cell of 60 atoms above its lowest ordering, and g the number of arrangements that an ordering stands for:
1 × exp(−0.0000/0.02585) = 1
1 × exp(−0.0051/0.02585) = 0.821
1 × exp(−0.0163/0.02585) = 0.5331
1 × exp(−0.0273/0.02585) = 0.3478
1 × exp(−0.0357/0.02585) = 0.2513
1 × exp(−0.0371/0.02585) = 0.2383
1 × exp(−0.0399/0.02585) = 0.2137
1 × exp(−0.0425/0.02585) = 0.1929
1 × exp(−0.0525/0.02585) = 0.1312
1 × exp(−0.0634/0.02585) = 0.08622
The other 1217 orderings add 0.4529.
Z = 4.268, so F = −kT ln Z = -0.0375 eV for the cell, or -0.63 meV/atom. The mean ΔE is 0.0256 eV, so S = ln Z + ⟨ΔE⟩/kT = 1.451 + 0.992 = 2.443 k for the cell, against ln 34650 = 10.453 k for a random arrangement.

At 900 K, kT = 0.07756 eV. For F1, the 10 largest terms g exp(−ΔE/kT), with ΔE in eV for the cell of 60 atoms above its lowest ordering, and g the number of arrangements that an ordering stands for:
1 × exp(−0.0000/0.07756) = 1
1 × exp(−0.0051/0.07756) = 0.9364
1 × exp(−0.0163/0.07756) = 0.8109
1 × exp(−0.0273/0.07756) = 0.7033
1 × exp(−0.0357/0.07756) = 0.6311
1 × exp(−0.0371/0.07756) = 0.62
1 × exp(−0.0399/0.07756) = 0.5978
1 × exp(−0.0425/0.07756) = 0.5778
1 × exp(−0.0525/0.07756) = 0.5082
1 × exp(−0.0634/0.07756) = 0.4418
The other 1217 orderings add 7.308.
Z = 14.13, so F = −kT ln Z = -0.2054 eV for the cell, or -3.42 meV/atom. The mean ΔE is 0.0841 eV, so S = ln Z + ⟨ΔE⟩/kT = 2.649 + 1.085 = 3.733 k for the cell, against ln 34650 = 10.453 k for a random arrangement.

For F1 against temperature: the mean energy and the free energy of the arrangements (meV/atom above the lowest state, without vibrations), their entropy and heat capacity (k per atom), the lowest ordering's share, and the Warren–Cowley parameters of nearest shared sites (Rb-Cs, Rb-Au, Cs-Au), which are negative where unlike neighbours are commoner than by chance. Where the atoms' sizes differ much, that shell can miss the longer bonds, and since the parameters are normalised by the overall composition they can then pass their usual bounds. An ordering's symmetry copies count as arrangements here. A random arrangement's entropy is 0.174 k per atom.
100 K: E +0.1, F -0.1, S 0.019, C 0.016, lowest 56%, α 1.00 1.00 1.00
200 K: E +0.2, F -0.3, S 0.032, C 0.021, lowest 34%, α 1.00 1.00 1.00
300 K: E +0.4, F -0.6, S 0.041, C 0.021, lowest 23%, α 1.00 1.00 1.00
450 K: E +0.7, F -1.2, S 0.049, C 0.022, lowest 15%, α 1.00 1.00 1.00
600 K: E +1.0, F -1.9, S 0.055, C 0.020, lowest 11%, α 1.00 1.00 1.00
750 K: E +1.2, F -2.6, S 0.059, C 0.017, lowest 8.6%, α 1.00 1.00 1.00; 1.7% rests on samples worth 4 independent ones
900 K: E +1.4, F -3.4, S 0.062, C 0.014, lowest 7.1%, α 1.00 1.00 1.00; 2.5% rests on samples worth 5 independent ones
1050 K: E +1.6, F -4.2, S 0.064, C 0.011, lowest 6.0%, α 1.00 1.00 1.00; 3.2% rests on samples worth 5 independent ones
1200 K: E +1.7, F -5.1, S 0.066, C 0.009, lowest 5.2%, α 1.00 1.00 1.00; 3.8% rests on samples worth 5 independent ones
1500 K: E +1.9, F -6.8, S 0.067, C 0.007, lowest 4.3%, α 1.00 1.00 1.00; 4.9% rests on samples worth 5 independent ones
1800 K: E +2.1, F -8.6, S 0.068, C 0.005, lowest 3.7%, α 1.00 1.00 1.00; 5.7% rests on samples worth 6 independent ones

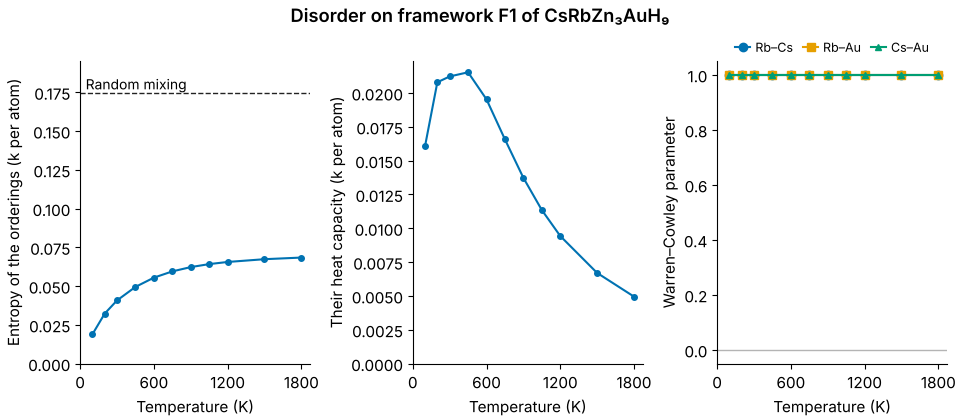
The orderings of framework F1 in equilibrium, without vibrations. Their entropy is 0.041 k per atom at 300 K and 0.062 at 900 K, against 0.174 for random mixing. A negative Warren–Cowley parameter means that unlike neighbours are commoner than by chance.

The lowest ordering of F1:
P1; a 8.030, b 10.869, c 11.552, α 72.8, β 84.1, γ 78.4
Cs 0.574 0.504 0.963
Cs 0.601 0.773 0.516
Cs 0.105 0.274 0.016
Cs 0.021 0.802 0.864
Rb 0.307 0.796 0.193
Rb 0.808 0.294 0.694
Rb 0.521 0.309 0.379
Rb 0.052 0.105 0.416
Zn 0.041 0.537 0.707
Zn 0.014 0.448 0.404
Zn 0.765 0.619 0.165
Zn 0.083 0.537 0.177
Zn 0.355 0.462 0.728
Zn 0.617 0.130 0.986
Zn 0.538 0.050 0.213
Zn 0.512 0.954 0.910
Zn 0.267 0.111 0.666
Zn 0.582 0.042 0.682
Zn 0.854 0.963 0.239
Zn 0.123 0.618 0.480
H 0.106 0.022 0.942
H 0.811 0.324 0.204
H 0.414 0.775 0.782
H 0.795 0.261 0.198
H 0.017 0.036 0.968
H 0.394 0.722 0.759
H 0.890 0.482 0.796
H 0.426 0.323 0.871
H 0.196 0.556 0.797
H 0.137 0.387 0.279
H 0.920 0.524 0.091
H 0.356 0.873 0.939
H 0.498 0.199 0.108
H 0.522 0.527 0.691
H 0.772 0.214 0.950
H 0.693 0.764 0.024
H 0.230 0.598 0.088
H 0.602 0.548 0.207
H 0.228 0.876 0.594
H 0.863 0.930 0.580
H 0.627 0.511 0.446
H 0.918 0.870 0.569
H 0.211 0.826 0.566
H 0.540 0.525 0.475
H 0.379 0.997 0.295
H 0.938 0.817 0.373
H 0.692 0.058 0.309
H 0.645 0.897 0.787
H 0.428 0.013 0.601
H 0.865 0.358 0.434
H 0.998 0.679 0.599
H 0.013 0.038 0.200
H 0.290 0.687 0.446
H 0.219 0.250 0.518
H 0.714 0.119 0.588
H 0.093 0.053 0.694
Au 0.415 0.207 0.798
Au 0.705 0.876 0.101
Au 0.922 0.706 0.296
Au 0.209 0.366 0.595
Cs has 11 to 15 H at 2.97–3.58 Å (uncounted ones from 3.62); Rb has 6 to 13 H at 2.79–3.34 Å (uncounted ones from 3.37); Zn has 2 or 3 H at 1.60–1.92 Å (uncounted ones from 1.93); Au has 1 H at 1.73 Å; H–H contacts of 0.75 Å.
Volume 15.71 Å³/atom. Energy 0.0 meV/atom.

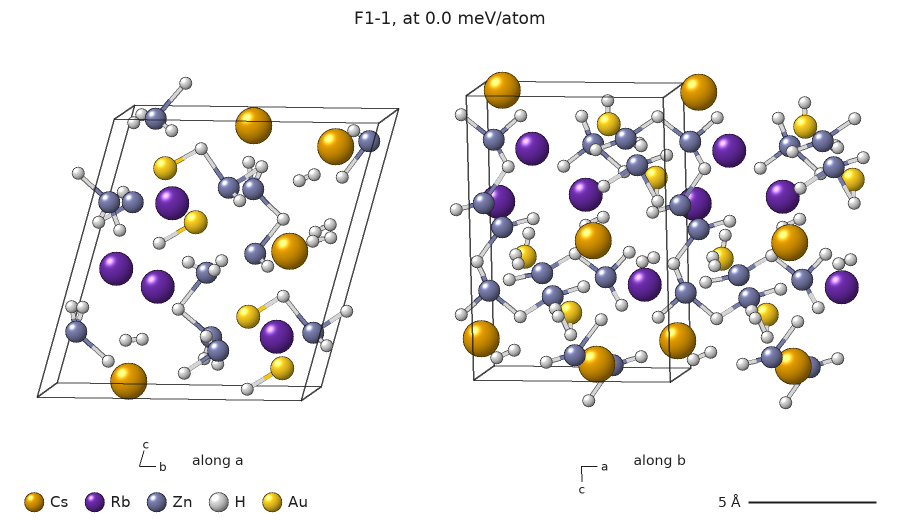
F1-1, at 0.0 meV/atom, seen along a (left) and along b (right), with its conventional cell outlined. The bonds of Cs and Rb are left out.

The special quasirandom structure of F1, relaxed:
P1; a 7.319, b 12.278, c 12.476, α 113.0, β 101.9, γ 92.7
Cs 0.689 0.166 0.681
Cs 0.044 0.916 0.346
Cs 0.535 0.267 0.292
Cs 0.797 0.573 0.667
Rb 0.421 0.826 0.705
Rb 0.474 0.702 0.285
Rb 0.307 0.565 0.919
Rb 0.055 0.963 0.903
Zn 0.990 0.305 0.539
Zn 0.923 0.476 0.245
Zn 0.790 0.843 0.577
Zn 0.040 0.679 0.474
Zn 0.289 0.230 0.498
Zn 0.824 0.075 0.163
Zn 0.583 0.842 0.027
Zn 0.672 0.120 0.976
Zn 0.144 0.420 0.120
Zn 0.561 0.374 0.054
Zn 0.886 0.732 0.008
Zn 0.281 0.451 0.588
H 0.281 0.992 0.152
H 0.658 0.964 0.413
H 0.393 0.220 0.815
H 0.673 0.995 0.374
H 0.226 0.041 0.177
H 0.321 0.175 0.763
H 0.773 0.301 0.533
H 0.379 0.121 0.423
H 0.107 0.192 0.554
H 0.211 0.721 0.429
H 0.844 0.749 0.447
H 0.619 0.048 0.835
H 0.482 0.799 0.112
H 0.432 0.349 0.618
H 0.776 0.081 0.286
H 0.597 0.894 0.534
H 0.082 0.684 0.608
H 0.787 0.806 0.686
H 0.110 0.310 0.866
H 0.814 0.458 0.860
H 0.558 0.546 0.404
H 0.849 0.425 0.806
H 0.108 0.318 0.809
H 0.466 0.548 0.422
H 0.486 0.939 0.978
H 0.011 0.742 0.914
H 0.642 0.721 0.917
H 0.524 0.228 0.030
H 0.583 0.411 0.948
H 0.922 0.533 0.389
H 0.116 0.436 0.667
H 0.833 0.904 0.091
H 0.400 0.578 0.641
H 0.351 0.436 0.091
H 0.680 0.438 0.199
H 0.969 0.232 0.979
Au 0.980 0.238 0.118
Au 0.970 0.601 0.118
Au 0.076 0.003 0.652
Au 0.096 0.324 0.356
Cs has 9 or 12 H at 2.78–3.47 Å (uncounted ones from 3.38); Rb has 6 to 9 H at 2.71–3.43 Å (uncounted ones from 3.38); Zn has 1 to 4 H at 1.57–1.88 Å (uncounted ones from 1.95); Au has 0 or 1 H at 1.70–2.43 Å; H–H contacts of 0.75 Å.
Volume 16.66 Å³/atom. Energy +75.2 meV/atom.

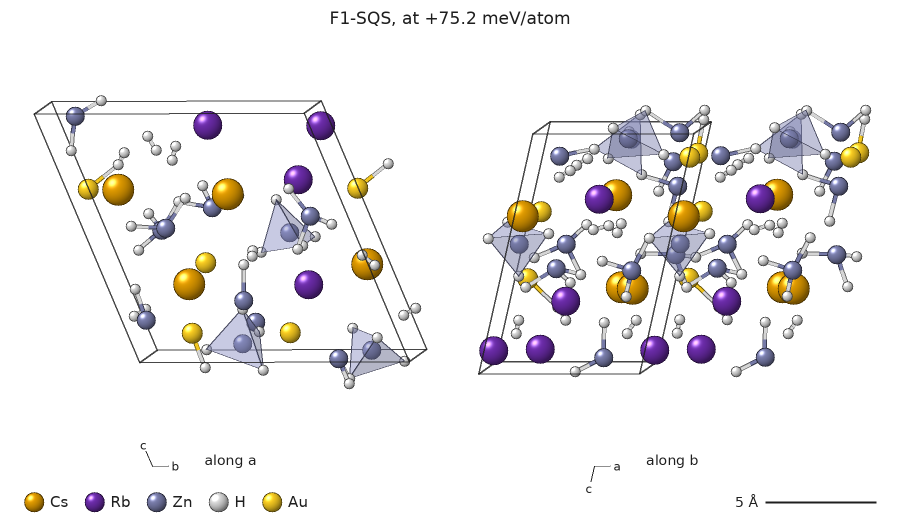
F1-SQS, at +75.2 meV/atom, seen along a (left) and along b (right), with its conventional cell outlined. Polyhedra are drawn round Zn where four to nine neighbours enclose it, and the bonds of Cs and Rb are left out.

## Competing phases

413 phases of these elements were relaxed in the same potential. They are known or predicted structures, some with an element swapped. The lowest mixture of them with the composition CsRbZn3AuH9, by shares of the atoms, with formation energies in eV per atom:
0.2333 of Cs2ZnH4 (Pnma), -0.2943
0.2333 of Rb2ZnH4 (Pnma), -0.2692
0.2000 of Zn2Au (Pnma), -0.2338
0.3333 of H2 (C2), -0.0008
The mixture's formation energy is -0.1785 and that of the lowest state of CsRbZn3AuH9 is -0.0825 eV per atom, so the crystal lies 96.0 meV/atom above the mixture at 0 K, without zero-point energy. At 0 K in this potential, CsRbZn3AuH9 is unstable against decomposition into Cs2ZnH4, Rb2ZnH4, Zn2Au and H2. A competing phase that the list lacks would raise that height.

Other phases, with the space group that each started in, its formation energy in eV per atom and its height in meV per atom above that mixture's plane, which isn't unique, as the mixture has fewer phases than elements:
Zn3Au2 (Cmcm) -0.245, 0
ZnAu (P213) -0.261, +1
H2 (P63/mmc) 0.000, +1
ZnAu (Pm-3m) -0.260, +1
H2 (I4/mmm) 0.000, +1
ZnAu (P31m) -0.260, +1
ZnAu (Pmma) -0.260, +1
Zn3Au (Pm-3n) -0.211, +9
Zn4Au3 (Immm) -0.236, +14
Zn5Au4 (P-1) -0.234, +18
Zn8Au5 (I-43m) -0.221, +21
Zn6Au5 (Immm) -0.232, +22
Zn3Au (P63cm) -0.188, +32
Zn3Au (P63/mmc) -0.188, +32
Zn3Au (P-3c1) -0.186, +34
Zn5Au3 (I4/mcm) -0.206, +34
CsZnH3 (P21/c) -0.190, +34
Zn8Au3 (C2/m) -0.187, +37
RbZnH3 (P21/c) -0.166, +41
Zn3Au4 (R-3) -0.232, +42
Rb3ZnH5 (I4/mcm) -0.260, +44
Zn7Au3 (C2/m) -0.181, +47
Zn2Au3 (Fdd2) -0.228, +50
Cs3ZnH5 (I4/mcm) -0.281, +52
Zn3Au5 (Ibam) -0.226, +56
Zn5Au2 (C2/c) -0.170, +56
Zn4Au5 (P63/mcm) -0.212, +59
Zn7Au5 (C2/m) -0.181, +67
Zn5Au (P-62m) -0.139, +67
RbZn9Au4 (I4/mcm) -0.205, +69
Zn5Au6 (P63/mcm) -0.194, +75
Zn4Au (I4/m) -0.126, +86
ZnAu2 (Cmcm) -0.202, +88
Zn5Au7 (C2/m) -0.183, +92
ZnAu2 (Immm) -0.196, +93
ZnAu2 (I4/mmm) -0.196, +93
CsZn12Au6 (R-3m) -0.171, +100
CsH3Au (I4/mmm) -0.157, +100
Zn4Au9 (I4/m) -0.189, +104
RbH3Au (I4/mmm) -0.133, +107
RbH2Au (I4/mcm) -0.191, +108
Zn3Au7 (C2/m) -0.184, +111
Zn13Au3 (Amm2) -0.098, +111
RbZn4Au4 (I4/m) -0.200, +126
CsH2Au (P21/m) -0.193, +128
Zn3Au8 (C2/m) -0.170, +129
CsZn4Au4 (I4/m) -0.207, +130
ZnAu3 (Cmce) -0.172, +131
ZnAu3 (I41/acd) -0.172, +131
Zn2Au5 (C2/c) -0.166, +131
Rb2H5Au (I4mm) -0.120, +136
ZnAu3 (Cmcm) -0.166, +137
RbZn2Au3 (Cmcm) -0.232, +141
ZnAu3 (P63/mmc) -0.161, +142
RbH2Au (Pnma) -0.156, +144
Zn15Au (P-6m2) -0.044, +145
Cs2H5Au (I4mm) -0.132, +146
Zn8Au (I4/mmm) -0.051, +146
CsH3 (Cmcm) -0.088, +147
CsZn2Au3 (Cmcm) -0.240, +148
Zn7Au (Fm-3m) -0.051, +148
CsH2Au (R-3m) -0.172, +150
RbZn13 (Fm-3c) -0.050, +177
Zn (P63/mmc) 0.000, +178
CsH2 (C2/m) -0.133, +181
Rb2H3Au (C2/c) -0.156, +185
Zn (R-3m) 0.007, +186
Cs2H6Au3 (C2/m) -0.079, +186
Zn3Au13 (P4mm) -0.125, +188
Rb3H4Au (Pmmn) -0.172, +191
ZnAu4 (Pnma) -0.120, +191
Zn2Au7 (P-3m1) -0.110, +198
Cs3H4Au2 (Immm) -0.191, +199
RbH (Fm-3m) -0.226, +200
CsZn13 (Fm-3c) -0.031, +201
ZnAu5 (Cmmm) -0.113, +204
Zn (Fm-3m) 0.026, +204
CsRb5H6 (C2/m) -0.223, +210
CsRb4H5 (Immm) -0.223, +212
CsRb2H3 (P-3m1) -0.225, +216
CsRb3H4 (I4/mmm) -0.220, +217
Cs3Rb5H8 (R-3m) -0.222, +220
ZnAu5 (P-62m) -0.096, +220
ZnAu5 (R32) -0.096, +221
RbZn11 (I41/amd) -0.012, +223
Cs5Rb3H8 (R-3m) -0.224, +229
ZnAu4 (R-3m) -0.080, +231
Cs2RbH3 (I4/mmm) -0.224, +232
Cs4H5Au2 (P2/m) -0.173, +232
CsRbH2 (P4/mmm) -0.216, +232
CsZn3Au2 (C2/m) -0.129, +232
Cs4RbH5 (R-3m) -0.229, +232
Cs5RbH6 (C2/m) -0.229, +234
Cs3RbH4 (I4/mmm) -0.225, +234
CsH (Fm-3m) -0.233, +237
RbZn2Au (R-3m) -0.151, +237
Rb3H4Au2 (C2/c) -0.123, +238
RbH (Pm-3m) -0.185, +241
Cs2Rb3H5 (C2/m) -0.202, +241
ZnAu7 (Fm-3m) -0.076, +248
ZnAu8 (C2/m) -0.076, +250
CsZn2Au (R3m) -0.158, +252
CsH (Pm-3m) -0.217, +253
RbHAu (P2/m) -0.144, +255
Cs2Zn5Au3 (Ibam) -0.125, +255
Rb2Zn3Au2 (C2/m) -0.152, +266
ZnAu6 (R-3m) -0.054, +267
Rb2H2Au (I4/mmm) -0.140, +270
CsZnAu2 (R-3m) -0.179, +272
RbZnAu2 (Pmmn) -0.156, +274
Cs2H2Au (I4/mmm) -0.170, +275
Rb6H5Au (C2/m) -0.173, +282
Rb3Zn4Au4 (I-43m) -0.136, +286
Zn2Au13 (P-1) -0.018, +304
Cs6H5Au (C2/m) -0.193, +306
Rb6H5 (C2/m) -0.146, +319
Cs5H4Au (Immm) -0.185, +319
Rb4H3 (R-3m) -0.156, +330
RbAu5 (P6/mmm) -0.091, +338
Cs4H3Au (Pmmm) -0.173, +340
Rb5H4 (I4/m) -0.130, +343
Au (Fm-3m) 0.000, +344
Au (Immm) 0.000, +344
Cs6H5 (C2/m) -0.165, +347
Au (P63/mmc) 0.009, +353
Au (Cmcm) 0.009, +353
Cs2RbAu7 (Cmmm) -0.155, +360
Cs5H3Au2 (C2/m) -0.179, +360
CsRb2Au7 (Amm2) -0.143, +362
Rb3Au7 (Cmmm) -0.133, +364
CsRbAu10 (Pmmm) -0.071, +365
Rb2HAu (Cmcm) -0.147, +365
Rb2Au7 (R-3m) -0.091, +367
Cs3Au7 (Cmmm) -0.156, +367
CsZnAu (P21/c) -0.118, +370
RbZn3 (R-3m) 0.023, +370
Cs2HAu (Cmcm) -0.186, +370
RbAu3 (C2/m) -0.087, +384
CsZn3 (R-3m) 0.017, +386
Rb2Au3 (Immm) -0.158, +389
CsAu5 (P6/mmm) -0.052, +392
Rb2Au3 (Cmce) -0.155, +392
CsAu3 (R-3m) -0.100, +393
CsAu3 (C2/m) -0.099, +394
Rb2Au17 (R-3m) -0.004, +394
Cs2Au3 (Immm) -0.185, +397
CsRbAu3 (Imm2) -0.166, +398
RbAu2 (P63/mmc) -0.111, +402
Cs3Zn2Au3 (Cmcm) -0.119, +407
Cs2Zn2Au (R-3m) -0.102, +414
Cs4Au7 (C2/m) -0.140, +421
Rb3ZnAu3 (C2/m) -0.116, +422
Rb3Au4 (Cmcm) -0.132, +430
Cs2ZnAu2 (C2/m) -0.114, +435
Cs8Au11 (P1) -0.154, +441
RbAu2 (C2/m) -0.071, +442
CsAu2 (C2/m) -0.098, +445
CsAu (Pm-3m) -0.197, +445
CsAu (Cmcm) -0.194, +447
Cs4RbAu5 (P4/mmm) -0.181, +452
Cs5RbAu6 (Immm) -0.183, +452
Cs3Au4 (C2/m) -0.146, +454
Cs2RbAu3 (P4/mmm) -0.171, +456
Cs3RbAu4 (Pmmm) -0.175, +456
RbAu (P63/mmc) -0.141, +456
Cs6HAu4 (P4/mnc) -0.181, +456
CsRbAu2 (Amm2) -0.158, +462
Cs5Au6 (Cmmm) -0.152, +462
RbAu (Cmcm) -0.134, +464
CsRb2Au3 (P4/mmm) -0.147, +466
Cs6H2Au3 (I4/mmm) -0.140, +467
CsRbAu2 (Fm-3m) -0.152, +468
Cs3Au4 (Immm) -0.131, +468
CsRb4Au5 (P4/mmm) -0.137, +469
CsRb3Au4 (R-3m) -0.138, +471
CsRb5Au6 (Immm) -0.133, +472
RbAu (Pm-3m) -0.123, +474
Rb5Au6 (Cmmm) -0.100, +475
Cs6HAu5 (C2/m) -0.137, +477
Cs5HAu3 (I4/mcm) -0.156, +481
Rb2ZnAu (R3m) -0.073, +484
Cs4HAu2 (C2/m) -0.151, +484
Cs2Rb3Au4 (P21/c) -0.161, +485
Cs5Au4 (Pnma) -0.186, +489
Cs8HAu6 (R-3) -0.149, +490
Rb4ZnAu3 (Pmm2) -0.085, +492
Rb3ZnAu2 (Pnma) -0.078, +492
Cs4ZnAu3 (Pmm2) -0.127, +494
Rb5Au4 (P21/c) -0.128, +498
Cs4ZnAu4 (I-42m) -0.092, +498
Cs3ZnAu2 (Pnma) -0.114, +500
Cs5Au4 (C2/m) -0.168, +507
Rb5Au4 (C2/m) -0.117, +509
Cs8HAu5 (I-4) -0.146, +513
Cs4Au3 (I-43d) -0.170, +514
CsRb5Au5 (P-1) -0.114, +515
Cs2Rb2Au3 (I213) -0.144, +516
Rb7HAu4 (C2/m) -0.095, +516
Cs2H (C2/m) -0.084, +542
Rb4Au3 (R-3m) -0.091, +543
Cs7HAu4 (Cm) -0.119, +544
CsRb3Au3 (R-3m) -0.100, +547
Cs6Au5 (C2/m) -0.119, +550
Cs7RbAu6 (R3) -0.126, +552
Cs3Rb3Au4 (Amm2) -0.123, +552
Cs2RbAu2 (P4/mbm) -0.128, +556
Rb5Au3 (P4/ncc) -0.103, +558
Rb3Au2 (I4/mmm) -0.090, +558
Cs5RbAu5 (C2/m) -0.101, +559
CsRb7Au6 (R3) -0.080, +561
CsRb4Au4 (P42/n) -0.072, +563
Cs8RbAu6 (R-3) -0.131, +564
Cs3Rb2Au4 (C2/m) -0.091, +564
Cs4RbAu4 (I4/m) -0.100, +565
Cs5Au3 (P4/ncc) -0.149, +568
Cs12HAu7 (R-3) -0.116, +568
Rb6Au5 (C2/m) -0.052, +569
Cs3Rb2Au3 (Immm) -0.125, +569
Rb4ZnAu2 (R-3m) -0.041, +570
Cs3Au2 (Pnma) -0.130, +572
CsRb8Au6 (R-3) -0.082, +572
Cs5Rb2Au5 (C2/m) -0.099, +578
CsRb2Au2 (P4/mbm) -0.088, +578
Cs5Rb5Au6 (Amm2) -0.100, +588
Rb7Au5 (C2/m) -0.048, +592
Cs4RbAu3 (I4/mcm) -0.111, +594
Cs8HAu4 (R-3m) -0.089, +595
Cs12ZnAu7 (R-3) -0.096, +597
Cs5RbAu4 (C2/m) -0.086, +607
CsRb3Au2 (C2/m) -0.090, +607
CsRb12Au7 (R-3) -0.067, +612
Cs3Rb4Au4 (Immm) -0.076, +615
Rb2Au (I4/mmm) -0.067, +616
Rb8Au5 (C2/m) -0.035, +621
CsRbAu (I4mm) -0.089, +623
Rb7Au4 (P-6m2) -0.041, +626
Cs8HAu3 (C222) -0.082, +630
CsRb8Au5 (C2/m) -0.044, +633
Rb2Au (I4/mcm) -0.047, +635
Cs5Rb2Au4 (C2/m) -0.071, +635
CsRb4Au3 (Cc) -0.033, +639
Cs12RbAu7 (R-3) -0.082, +645
Cs2Rb3Au3 (Cm) -0.036, +647
Cs2Au (I4/mcm) -0.092, +649
Cs12RbAu6 (Im-3) -0.096, +650
Cs2Au (R-3m) -0.090, +651
Rb5Au2 (C2/c) -0.050, +656
Cs12Rb2Au7 (P-6) -0.074, +658
Rb7Au3 (P63mc) -0.040, +660
Cs3Rb4Au3 (I-43d) -0.061, +664
Cs7RbAu4 (Pmmm) -0.068, +665
CsRb6Au3 (P21/m) -0.042, +666
Cs3Rb2Au2 (C2/m) -0.075, +670
Cs7Rb5Au6 (Amm2) -0.047, +670
CsRb4Au2 (P21/m) -0.049, +670
Cs5RbAu3 (C2/m) -0.061, +670
CsRb11Au5 (C2/m) -0.034, +673
Cs8RbAu4 (I4/m) -0.075, +674
CsRb12Au6 (R-3m) -0.021, +674
Cs2Rb3Au2 (C2/m) -0.056, +675
Cs8HAu2 (C2/m) -0.067, +679
Rb3Au (Cmcm) -0.045, +680
CsRb7Au3 (Cm) -0.037, +684
Cs5Au2 (C2/c) -0.082, +687
Cs11RbAu5 (C2/m) -0.071, +688
CsRb2Au (Cmcm) -0.049, +698
Cs2RbAu (R3m) -0.070, +698
Cs6RbAu3 (R3) -0.051, +701
Cs7Au3 (Im-3m) -0.057, +704
Cs7RbAu3 (P3m1) -0.065, +704
Cs7Rb3Au4 (C2/m) -0.043, +708
Cs5Rb3Au3 (P-62m) -0.044, +709
Cs15RbAu6 (Im-3m) -0.064, +709
Cs5RbAu2 (Immm) -0.069, +711
Cs6Rb2Au3 (C2/m) -0.046, +715
Cs4RbAu2 (P1) -0.039, +718
Cs3Au (C2/m) -0.069, +722
Cs2Rb5Au2 (C2/m) -0.036, +723
Cs8Au3 (R-3) -0.051, +726
Rb4Au (Cmmm) -0.023, +727
Cs9Rb3Au4 (R-3m) -0.044, +730
Cs4Rb3Au2 (C2/m) -0.042, +736
Cs5Rb4Au3 (C2/m) -0.024, +737
Cs5Rb2Au2 (C2/m) -0.050, +737
Cs4Rb8Au3 (P-4m2) -0.035, +738
Cs4Rb5Au3 (C2/m) -0.012, +742
CsRb3Au (P21/m) -0.024, +744
Cs4Rb5Au2 (P2/m) -0.046, +746
Cs6RbAu2 (Immm) -0.048, +749
Cs4RbH (I-4) -0.018, +750
Cs3RbAu (Cmcm) -0.052, +751
Cs5Rb3Au2 (Ibam) -0.038, +756
Cs6ZnAu (Amm2) -0.009, +760
CsRb4Au (C2/m) -0.019, +763
Cs12Rb3Au4 (Im-3m) -0.037, +763
Cs4Au (P2/m) -0.055, +765
Rb13Au2 (P-1) -0.015, +768
Cs8RbAu3 (R-3m) -0.013, +770
Cs5H (C2/c) -0.013, +770
Cs8Rb3Au3 (C2/m) -0.022, +771
Cs8RbAu2 (Immm) -0.048, +775
Cs4RbAu (C2/m) -0.045, +780
Cs7RbAu2 (Cmmm) -0.030, +781
Cs3Rb8Au2 (P2/m) -0.008, +786
Cs5Rb4Au2 (P2/m) -0.011, +788
Cs7Rb2Au2 (Cmmm) -0.022, +794
Cs2Rb4Au (C2/m) -0.009, +795
CsRb5Au (Immm) 0.007, +798
Cs5Rb4H (I4mm) -0.012, +798
Cs3Rb2Au (Cmcm) -0.011, +800
Cs6Rb2H (Immm) -0.015, +800
Cs8Rb3Au2 (P2/m) -0.025, +802
Cs5Rb5Au2 (C2/m) -0.001, +802
Cs5Rb5H (C2/m) -0.011, +803
CsRb6Au (R-3m) 0.006, +805
Cs6Rb3H (Cmc21) -0.009, +809
Cs2Rb6Au (Fm-3m) -0.005, +810
Cs6Au (P-31m) -0.041, +813
Cs5Rb4Au (I4/mmm) -0.027, +817
Cs2Rb8Au (C2/m) -0.004, +817
Cs4Rb5Au (C2/m) -0.018, +818
Cs6Rb9H (I4/m) -0.009, +822
Cs3Rb6Au (R-3m) -0.005, +822
Cs4Rb2Au (I4/mmm) -0.005, +824
Cs8H (P-3m1) -0.008, +826
Cs4Rb7Au (C2/m) -0.012, +827
Cs2Rb7Au (C2/c) 0.009, +827
Cs6Rb12H (R-3m) -0.006, +828
Cs6RbAu (R-3m) -0.024, +830
Cs12Rb5Au3 (P-62m) 0.004, +831
Cs3Rb7Au (Cm) 0.004, +833
Cs8Rb6H (R-3) -0.008, +834
Cs7Rb12H (R-3) -0.005, +835
Cs6Rb9Au (I4/m) -0.016, +836
Cs6Rb12Au (R-3m) -0.013, +840
Cs5Au (I4/mcm) 0.000, +840
Cs3Rb8Au (P63mc) 0.011, +842
Cs7Rb4Au (C2/m) -0.016, +844
Cs6Rb8Au (R-3) -0.003, +850
Cs5Rb2Au (Immm) 0.008, +850
Rb (Fm-3m) 0.000, +851
Rb (I4/mmm) 0.000, +852
Rb (Im-3m) 0.001, +852
Cs6Rb5Au (C2/m) -0.001, +852
Rb (P-1) 0.001, +852
Cs7Rb2Au (C2/c) -0.010, +852
Cs8Rb2Au (C2/m) -0.013, +856
CsRb8 (I4/mmm) 0.001, +862
CsRb7 (P4/mmm) 0.001, +864
Cs2Rb13 (P-1) 0.001, +864
Cs9Rb6Au (I4/m) -0.002, +867
CsRb5 (Cmmm) 0.002, +868
Cs8Rb3Au (P63mc) 0.001, +868
Cs5Rb6Au (C2/m) 0.023, +869
Cs3Rb13 (Amm2) 0.002, +870
CsRb3 (Fm-3m) -0.001, +873
Cs2Rb7 (P-31m) 0.002, +873
CsRb3 (I4/mmm) 0.000, +874
CsRb3 (P63/mmc) 0.001, +874
CsRb3 (Pm-3m) 0.002, +875
CsRb4 (Immm) 0.006, +875
Cs3Rb8 (C2/m) 0.001, +876
Cs2Rb5 (C2/c) 0.002, +878
Cs10Rb6Au (P-31m) 0.008, +881
Cs3Rb4 (Immm) 0.001, +890
CsRb2 (P63/mmc) 0.012, +892
Cs4Rb5 (I4/mmm) 0.004, +894
Cs3Rb11 (Immm) 0.024, +894
Cs12Rb6Au (R-3) 0.015, +895
CsRb (Cmmm) 0.003, +898
Cs6Rb7 (P63/mmc) 0.008, +900
Cs5Rb4 (I4/mmm) 0.002, +902
Cs4Rb3 (Immm) 0.001, +902
Cs5Rb3 (P4/mmm) -0.001, +905
Cs2Rb (I4/mmm) -0.001, +909
Cs3Rb2 (Fdd2) 0.008, +912
Cs4Rb7 (P-6m2) 0.031, +914
Cs6Rb5 (Immm) 0.016, +915
Cs5Rb2 (C2/c) 0.001, +915
Cs3Rb7 (P63mc) 0.039, +916
Cs3Rb (P63/mmc) 0.000, +917
Cs7Rb2 (P-31m) 0.002, +922
Cs2Rb3 (Immm) 0.037, +923
Cs5Rb6 (C2/m) 0.032, +923
Cs5Rb (Cmmm) 0.001, +925
Cs6Rb (R-3) 0.001, +927
Cs7Rb (Fm-3m) 0.002, +930
Cs4Rb (Fdd2) 0.008, +930
Cs8Rb (I4/mmm) 0.001, +930
Cs13Rb (R3) 0.001, +934
Cs17Rb (P2/m) 0.000, +934
Cs15Rb (P-6m2) 0.001, +935
Cs8Rb5 (C2/m) 0.031, +937
Cs (Im-3m) 0.000, +939
Cs7Rb3 (P63mc) 0.027, +940

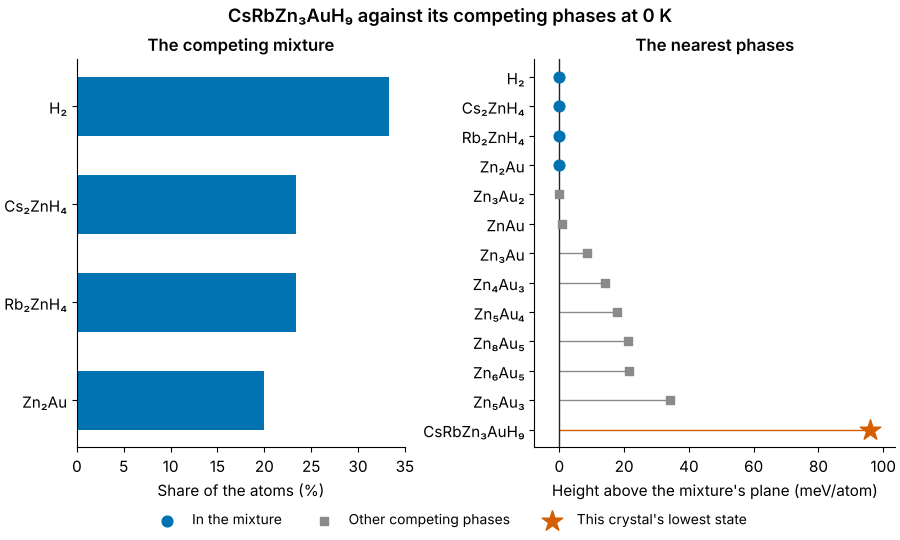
At 0 K the lowest state of CsRbZn3AuH9 lies 96.0 meV/atom above the lowest mixture of the competing phases that were tried, which by shares of the atoms is 33% H2, 23% Cs2ZnH4, 23% Rb2ZnH4 and 20% Zn2Au. On the right, the lowest form of each nearby phase is set against a plane through the mixture's energies. With fewer phases than elements that plane isn't unique, so the other phases' heights depend on its choice.

## The polymorphs against temperature

A polymorph is one ordered structure, or one framework with all its orderings, and states of nearly the same structure count as one. Its free energy is its static energy, with the free energy of its own orderings if it has any, plus harmonic vibrations, which for a framework are interpolated between those of up to three orderings. The symmetry copies of a framework's lowest ordering don't count as entropy in it, though some may remain where its symmetry wasn't found. Polymorphs don't mix: at each temperature the crystal takes the one of lowest free energy. The harmonic estimate flatters floppy frameworks, above all when hot, and knows nothing of melting. Orderings are worked out for only a few frameworks at most, so any other polymorph has no entropy of mixing, and its free energy is an upper bound.

The polymorphs in order of free energy at 300 K, with the space group (at a tolerance of its own, so it can differ from the other tables') and the volume in Å³/atom of the lowest state, and the energy in meV per atom above the products: static, and then the free energy at 100, 300, 600 and 900 K:
S15, P1, 16.30: +97.3; +121.8, +156.4, +211.1, +307.9
S34, P1, 16.52: +97.9; +122.2, +156.5, +210.7, +307.1 (its lowest state is S30)
S36, P1, 16.53: +97.9; +122.5, +156.9, +211.4, +308.3 (its lowest state is S33)
S67, P1, 16.42: +98.3; +122.9, +157.2, +211.5, +308.1 (its lowest state is S54)
S69, P1, 16.43: +98.5; +123.1, +157.6, +212.2, +309.1
S148, P1, 16.45: +100.8; +124.7, +158.3, +211.5, +306.8 (soft modes, so its free energy is rough)
F1, P1, 15.71: +96.0; +122.6, +158.5, +215.5, +314.6 (orderings of one framework)
S102, P1, 16.70: +99.3; +124.0, +158.6, +213.3, +310.3
S93, P1, 16.66: +99.1; +123.8, +158.7, +213.7, +311.1
S84, P1, 16.61: +98.9; +123.9, +159.0, +214.5, +312.4
S48, P1, 15.90: +98.2; +124.1, +159.1, +215.2, +313.7
S72, P1, 16.58: +98.6; +123.9, +159.1, +215.1, +313.4
S38, P1, 15.91: +98.0; +124.0, +159.3, +215.9, +314.9
S7, P1, 15.88: +96.7; +123.4, +159.4, +217.0, +317.2
S135, P1, 16.48: +100.3; +125.0, +159.7, +214.5, +311.6
S11, P1, 15.79: +97.1; +123.9, +159.8, +217.5, +317.7
S201, P1, 16.76: +103.6; +127.2, +160.4, +212.9, +307.7 (soft modes, so its free energy is rough)
S204, P1, 16.74: +103.7; +127.4, +160.5, +212.9, +307.5 (soft modes, so its free energy is rough)
S32, P1, 15.73: +97.7; +124.9, +160.7, +218.4, +318.7 (its lowest state is S24)
S12, P1, 15.72: +97.2; +124.5, +161.0, +219.7, +320.9
S20, P1, 15.74: +97.6; +124.7, +161.1, +219.6, +320.7
S19, P1, 15.76: +97.5; +124.9, +161.1, +219.4, +320.3
S200, P1, 16.73: +103.5; +127.5, +161.2, +214.4, +310.0 (soft modes, so its free energy is rough)
S225, P1, 16.34: +105.5; +129.5, +163.0, +216.2, +311.7 (soft modes, so its free energy is rough)
S395, P1, 16.51: +109.5; +133.4, +166.1, +218.1, +312.4 (soft modes, so its free energy is rough)
S315, P1, 15.58: +108.4; +137.8, +174.0, +235.9, +341.9
S1478, P1, 16.78: +122.5; +150.1, +185.6, +246.2, +350.8 (vibrations borrowed from the most alike state)

Would CsRbZn3AuH9 split into other compounds? At each temperature in K, its lowest polymorph, that polymorph's free energy in meV per atom above the products', so that it splits where this is positive, and the reaction:
0 (static): S1, +96.0; 2 CsRbZn3AuH9 → Cs2ZnH4 + Rb2ZnH4 + 2 Zn2Au + 10 H (as solid H2)
100: S15, +121.8; 2 CsRbZn3AuH9 → Cs2ZnH4 + 2 Zn2Au + Rb2ZnH4 + 5 H2 (gas)
200: S15, +138.5; 2 CsRbZn3AuH9 → Cs2ZnH4 + 2 Zn2Au + Rb2ZnH4 + 5 H2 (gas)
300: S15, +156.4; 2 CsRbZn3AuH9 → Cs2ZnH4 + 2 Zn2Au + Rb2ZnH4 + 5 H2 (gas)
450: S34, +183.5; 2 CsRbZn3AuH9 → Cs2ZnH4 + 2 Zn2Au + Rb2ZnH4 + 5 H2 (gas)
600: S34, +210.7; 6 CsRbZn3AuH9 → 3 Cs2ZnH4 + 5 Zn2Au + Zn3Au + 2 Rb3ZnH5 + 16 H2 (gas)
750: S34, +252.7; 8 CsRbZn3AuH9 → 8 Zn3Au + 5 Cs + Cs3Rb8 + 36 H2 (gas)
900: S148, +306.8; 2 CsRbZn3AuH9 → 2 Zn3Au + Cs + CsRb2 + 9 H2 (gas)
The gases considered don't include Cs vapour, so the hot rows may put the products too high, and the crystal too stable.

In this potential, at 100, 200, 300 and 450 K CsRbZn3AuH9 is unstable, and would split into Cs2ZnH4, Rb2ZnH4, Zn2Au and H2 gas; at 600 K it is unstable, and would split into Cs2ZnH4, Rb3ZnH5, Zn2Au, Zn3Au and H2 gas; at 750 K it is unstable, and would split into Cs, Cs3Rb8, Zn3Au and H2 gas; at 900 K it is unstable, and would split into Cs, CsRb2, Zn3Au and H2 gas. The products are the lowest mixture of the competing phases at each temperature, as ordered harmonic solids or ideal gases at 1 bar. There are no liquids, so a temperature at which a gas appears is rough. They form no solid solutions, which flatters a hot crystal. Nothing here says how fast it would split. Among the products at 0 K, Zn2Au came from a known structure with an element swapped. H2 had over 1% of imaginary modes in a small supercell, which were counted as real, so the products' free energy is rough.

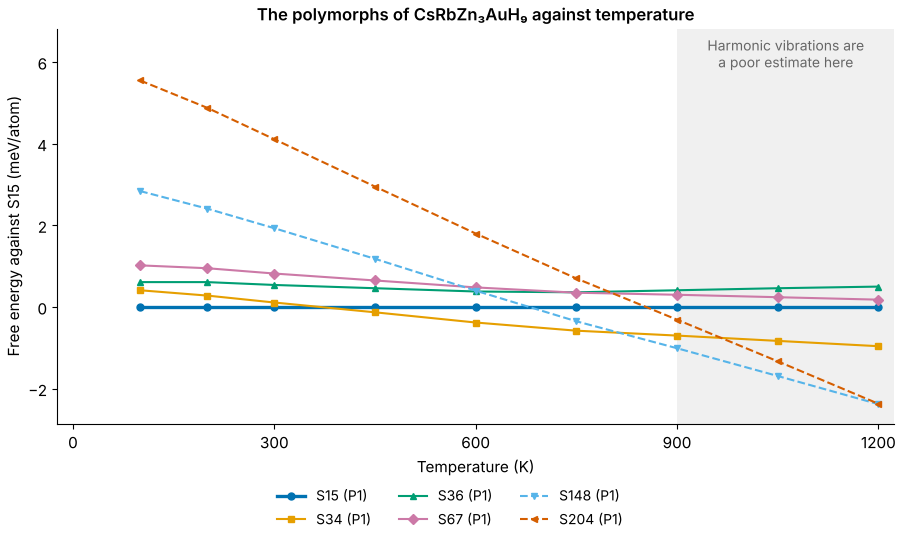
The free energies of the 6 polymorphs that come nearest to the lowest at some temperature up to 900 K, each with harmonic vibrations and any orderings of its own. The lowest is S15 from 100 to 300 K, S34 from 450 to 750 K and S148 at 900 K. The next is S34 at 300 K, 0.1 meV/atom higher, and S34 at 900 K, 0.3 meV/atom higher. Dashed lines are rough: S148 and S204 owe much to soft modes, where the harmonic estimate is poor.

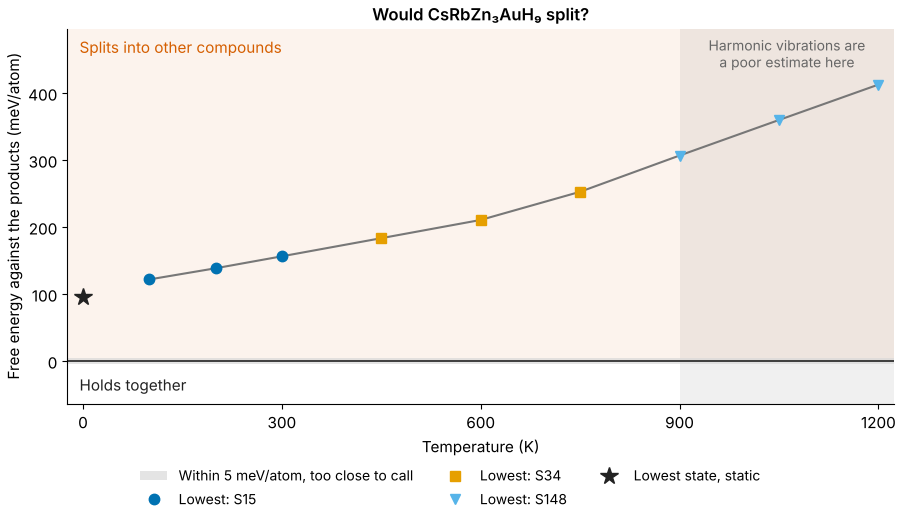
The free energy of the lowest polymorph against the lowest products at each temperature, in the learned potential with harmonic vibrations on both sides. It lies at +156.4 meV/atom at 300 K and +306.8 at 900 K. S148 owes much to soft modes, where the harmonic estimate is poor. The products are Cs2ZnH4, Rb2ZnH4, Zn2Au and H2 gas at 300 K, and Cs, CsRb2, Zn3Au and H2 gas at 900 K. They form no solid solutions, and nothing is allowed to melt.
